# Local structure and the atoms' vibrations: K2Ca2Ge3F18, polymorph S17

The nominal charges in K2Ca2Ge3F18 are K +1, Ca +2, Ge +4 and F -1.

The phonons here are calculated in the learned interatomic potential that was used for the structure search.

Total scattering and X-ray absorption fine structure see distances between atoms, blurred by vibration. Neighbours tend to move together, so the blur is less than their separate motions would give. For two atoms joined by the unit vector d, the mean square relative displacement is σ² = d·U₁·d + d·U₂·d − 2⟨(d·u₁)(d·u₂)⟩, where U is an atom's own mean square displacement and the last term is summed over all the phonons with their phases.

## Polymorph S17

The phonons are the learned potential's, from a supercell of 3250 atoms and a mesh of 12×6×4 wave vectors. Distances are those of its static structure, with no thermal expansion.

### Near contacts

Each row is a set of contacts that symmetry makes equal, in the first shell of its two elements. Two elements are listed if their shortest distance is within 1.25 times the larger of their nearest-neighbour distances. A shell ends at the widest gap in their distances that begins within 1.35 times the shortest. σ² is in Å². The last column is the share of the two atoms' separate motion at 300 K that their moving together removes.

| Pair | Length (Å) | In the primitive cell | σ² at 20 K | σ² at 100 K | σ² at 200 K | σ² at 300 K | σ² at 450 K | σ² at 600 K | Correlation |
| --- | --- | --- | --- | --- | --- | --- | --- | --- | --- |
| K–F | 2.617 | 4 | 0.0059 | 0.0071 | 0.0105 | 0.0145 | 0.0210 | 0.0276 | 59% |
| K–F | 2.659 | 4 | 0.0062 | 0.0077 | 0.0116 | 0.0163 | 0.0236 | 0.0310 | 59% |
| K–F | 2.673 | 4 | 0.0074 | 0.0108 | 0.0180 | 0.0258 | 0.0378 | 0.0501 | 63% |
| K–F | 2.699 | 4 | 0.0069 | 0.0094 | 0.0151 | 0.0214 | 0.0313 | 0.0413 | 50% |
| K–F | 2.857 | 4 | 0.0087 | 0.0134 | 0.0228 | 0.0329 | 0.0485 | 0.0643 | 37% |
| K–F | 2.913 | 4 | 0.0087 | 0.0135 | 0.0230 | 0.0332 | 0.0489 | 0.0648 | 20% |
| K–F | 2.963 | 4 | 0.0108 | 0.0205 | 0.0369 | 0.0541 | 0.0803 | 0.1067 | 13% |
| K–F | 3.094 | 4 | 0.0128 | 0.0270 | 0.0498 | 0.0735 | 0.1094 | 0.1454 | −4% |
| K–F | 3.189 | 4 | 0.0097 | 0.0178 | 0.0317 | 0.0462 | 0.0685 | 0.0909 | 1% |
| K–F | 3.196 | 4 | 0.0111 | 0.0253 | 0.0471 | 0.0695 | 0.1034 | 0.1375 | −7% |
| K–F | 3.266 | 4 | 0.0147 | 0.0351 | 0.0661 | 0.0978 | 0.1459 | 0.1941 | −26% |
| Ca–F | 2.318 | 4 | 0.0039 | 0.0046 | 0.0062 | 0.0083 | 0.0117 | 0.0152 | 56% |
| Ca–F | 2.324 | 4 | 0.0040 | 0.0049 | 0.0070 | 0.0095 | 0.0134 | 0.0175 | 58% |
| Ca–F | 2.346 | 4 | 0.0047 | 0.0056 | 0.0079 | 0.0107 | 0.0153 | 0.0200 | 67% |
| Ca–F | 2.349 | 4 | 0.0046 | 0.0052 | 0.0071 | 0.0095 | 0.0135 | 0.0176 | 68% |
| Ca–F | 2.354 | 4 | 0.0041 | 0.0049 | 0.0068 | 0.0092 | 0.0130 | 0.0169 | 53% |
| Ca–F | 2.359 | 4 | 0.0048 | 0.0056 | 0.0077 | 0.0104 | 0.0148 | 0.0194 | 64% |
| Ca–F | 2.392 | 4 | 0.0051 | 0.0060 | 0.0084 | 0.0115 | 0.0164 | 0.0214 | 51% |
| Ca–F | 2.520 | 4 | 0.0068 | 0.0095 | 0.0152 | 0.0216 | 0.0315 | 0.0416 | 27% |
| Ge–F | 1.772 | 4 | 0.0018 | 0.0019 | 0.0019 | 0.0022 | 0.0026 | 0.0032 | 89% |
| Ge–F | 1.773 | 4 | 0.0018 | 0.0019 | 0.0020 | 0.0022 | 0.0026 | 0.0032 | 90% |
| Ge–F | 1.775 | 4 | 0.0019 | 0.0019 | 0.0020 | 0.0022 | 0.0026 | 0.0032 | 90% |
| Ge–F | 1.778 | 4 | 0.0019 | 0.0019 | 0.0020 | 0.0022 | 0.0027 | 0.0032 | 89% |
| Ge–F | 1.784 | 4 | 0.0019 | 0.0019 | 0.0020 | 0.0022 | 0.0027 | 0.0033 | 90% |
| Ge–F | 1.787 | 4 | 0.0019 | 0.0020 | 0.0021 | 0.0023 | 0.0028 | 0.0035 | 92% |
| Ge–F | 1.793 | 4 | 0.0020 | 0.0020 | 0.0021 | 0.0023 | 0.0029 | 0.0035 | 86% |
| Ge–F | 1.811 | 4 | 0.0021 | 0.0021 | 0.0022 | 0.0025 | 0.0031 | 0.0038 | 88% |
| Ge–F | 1.820 | 4 | 0.0021 | 0.0022 | 0.0023 | 0.0026 | 0.0033 | 0.0041 | 86% |

Where a shell is narrow, a measurement sees its thermal σ² and the static variance of its lengths added together. By kind, and split at any gap of over 0.2 Å, these are:

| Pair | Contacts in the primitive cell | Mean length (Å) | Static variance (Å²) | Thermal σ² at 20 K (Å²) | At 300 K | Range of lengths (Å) | Range of σ² at 300 K |
| --- | --- | --- | --- | --- | --- | --- | --- |
| K–F | 44 | 2.921 | 0.0522 | 0.0093 | 0.0441 | 2.617 to 3.266 | 0.0145 to 0.0978 |
| Ca–F | 32 | 2.370 | 0.0036 | 0.0048 | 0.0113 | 2.318 to 2.520 | 0.0083 to 0.0216 |
| Ge–F | 36 | 1.788 | 0.0003 | 0.0019 | 0.0023 | 1.772 to 1.820 | 0.0022 to 0.0026 |

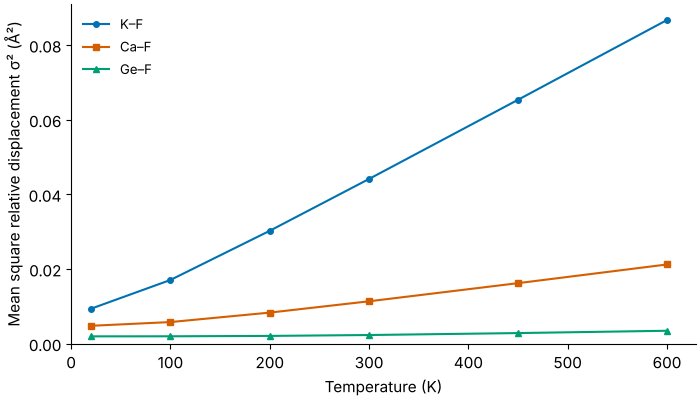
The mean σ² of each kind of near contact in S17. A stiff bond has a small value that rises slowly.

### Pair distribution

Every pair within 13.5 Å adds a Gaussian of variance σ² at its distance. With ρᵢⱼ(r) the pairs of two elements per Å and per atom, each counted from both of its atoms, ρ the atoms per Å³ and w an element's weight, G(r) = Σ wᵢ·wⱼ·ρᵢⱼ(r)/(⟨w⟩²·r) − 4πr·ρ. Here ρ = 1/13.690. For X-rays w is taken as the atomic number, and for neutrons it is the natural element's scattering length in pymatgen's table. At 300 K, in 1/Å²:

| r (Å) | X-rays | neutrons |
| --- | --- | --- |
| 1.20 | −1.10 | −1.10 |
| 1.30 | −1.19 | −1.19 |
| 1.40 | −1.29 | −1.29 |
| 1.50 | −1.38 | −1.38 |
| 1.60 | −1.46 | −1.46 |
| 1.70 | 0.76 | 0.50 |
| 1.80 | 8.08 | 6.97 |
| 1.90 | −0.88 | −0.98 |
| 2.00 | −1.83 | −1.83 |
| 2.10 | −1.82 | −1.84 |
| 2.20 | −1.30 | −1.43 |
| 2.30 | −0.14 | −0.29 |
| 2.40 | 0.67 | 1.49 |
| 2.50 | 1.02 | 3.28 |
| 2.60 | 0.53 | 2.51 |
| 2.70 | −0.44 | 0.53 |
| 2.80 | −0.98 | −0.30 |
| 2.90 | −1.29 | −0.63 |
| 3.00 | −1.54 | −0.97 |
| 3.10 | −1.78 | −1.32 |
| 3.20 | −1.75 | −1.57 |
| 3.30 | −0.70 | −1.39 |
| 3.40 | 0.15 | −1.07 |
| 3.50 | −0.07 | −0.41 |
| 3.60 | 0.41 | 0.40 |
| 3.70 | 0.53 | −0.13 |
| 3.80 | 0.37 | −0.35 |
| 3.90 | 0.22 | −0.54 |
| 4.00 | 0.70 | −0.46 |
| 4.10 | 0.55 | −0.39 |
| 4.20 | −0.16 | −0.35 |
| 4.30 | −0.34 | −0.13 |
| 4.40 | −0.13 | 0.15 |
| 4.50 | 0.19 | 0.40 |
| 4.60 | 0.59 | 0.70 |
| 4.70 | 1.28 | 1.20 |
| 4.80 | 1.99 | 1.59 |
| 4.90 | 2.01 | 1.43 |
| 5.00 | 1.46 | 1.00 |
| 5.10 | 0.79 | 0.70 |
| 5.20 | 0.08 | 0.38 |
| 5.30 | −0.63 | −0.20 |
| 5.40 | −1.29 | −0.94 |
| 5.50 | −1.80 | −1.50 |
| 5.60 | −2.00 | −1.64 |
| 5.70 | −1.80 | −1.32 |
| 5.80 | −1.31 | −0.70 |
| 5.90 | −0.85 | −0.16 |
| 6.00 | −0.27 | 0.31 |
| 6.10 | 0.53 | 0.81 |
| 6.20 | 0.99 | 1.05 |
| 6.30 | 1.22 | 1.08 |
| 6.40 | 1.46 | 1.04 |
| 6.50 | 1.29 | 0.84 |
| 6.60 | 0.83 | 0.56 |
| 6.70 | 0.49 | 0.33 |
| 6.80 | 0.09 | 0.03 |
| 6.90 | −0.41 | −0.35 |
| 7.00 | −0.66 | −0.61 |
| 7.10 | −0.55 | −0.62 |
| 7.20 | −0.25 | −0.43 |
| 7.30 | −0.03 | −0.17 |
| 7.40 | 0.02 | 0.00 |
| 7.50 | 0.06 | 0.02 |
| 7.60 | 0.02 | −0.18 |
| 7.70 | −0.39 | −0.56 |
| 7.80 | −0.73 | −0.79 |
| 7.90 | −0.57 | −0.65 |
| 8.00 | −0.15 | −0.35 |

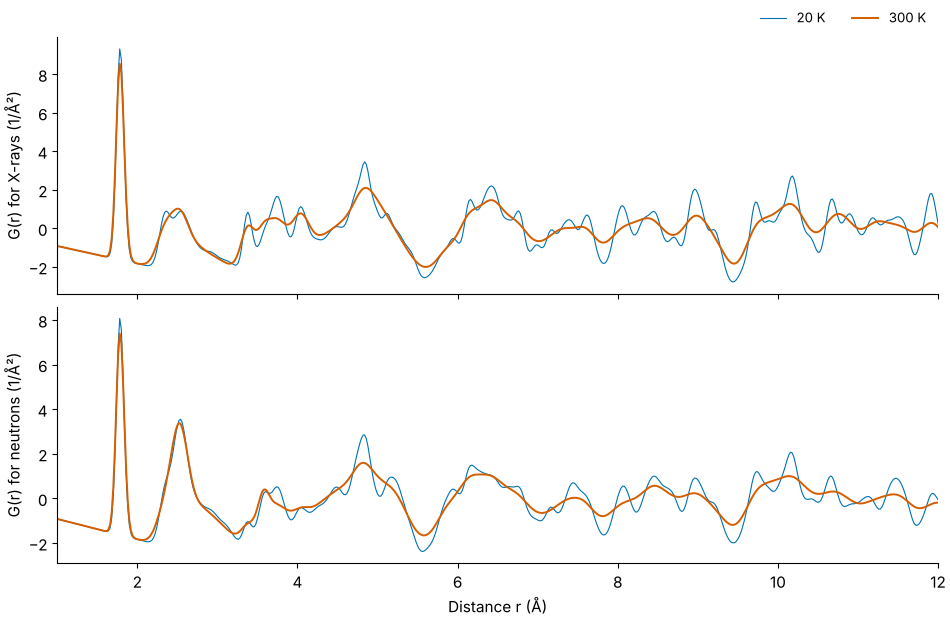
The reduced pair distribution function of S17 at 20 and 300 K, weighted for X-rays and for neutrons. The peaks' widths come from harmonic vibration alone, with no instrument's blur.

### Kinetic energies and isotopes

An atom's kinetic energy K is half of its share of every mode's energy, and its mean force constant is its mass times its mean square angular frequency. K exceeds the classical 3kT/2 by an amount that, when hot, goes as the force constant over the mass, so among one element's sites the stiffest draws the heavy isotopes most. Modes too soft to count elsewhere are given their classical energy here. For a nominal isotope one unit heavier than the element's mean mass m, whether or not it has one, ln β = (K/kT − 3/2)/(m + 1), to first order in the mass. For the first site below at 300 K that is (48.949/25.852 − 1.5)/(19.00 + 1) = 19.67×10⁻³. Between two phases at equilibrium the difference of their 1000 ln β is the vibrational part of the fractionation, per thousand. In the heaviest elements the nucleus's size matters more.

| Element | Atoms | Nearest neighbour (Å) | K at 20 K (meV) | K at 300 K | K at 600 K | Force constant (N/m) | 1000 ln β at 300 K | At 600 K |
| --- | --- | --- | --- | --- | --- | --- | --- | --- |
| F | 4 | 1.773 | 30.952 | 48.949 | 83.036 | 170 | 19.67 | 5.30 |
| F | 4 | 1.811 | 32.253 | 48.857 | 82.913 | 165 | 19.49 | 5.18 |
| F | 4 | 1.775 | 32.097 | 49.294 | 83.208 | 175 | 20.34 | 5.47 |
| F | 4 | 1.784 | 32.696 | 49.388 | 83.238 | 176 | 20.52 | 5.49 |
| F | 4 | 1.793 | 30.612 | 48.483 | 82.755 | 161 | 18.77 | 5.03 |
| F | 4 | 1.778 | 30.776 | 48.851 | 82.986 | 168 | 19.48 | 5.25 |
| F | 4 | 1.787 | 30.849 | 48.522 | 82.769 | 161 | 18.85 | 5.04 |
| F | 4 | 1.820 | 30.386 | 48.060 | 82.485 | 152 | 17.95 | 4.77 |
| F | 4 | 1.772 | 31.197 | 49.116 | 83.140 | 173 | 20.00 | 5.40 |
| K | 4 | 2.617 | 10.803 | 39.960 | 78.154 | 37 | 1.14 | 0.29 |
| Ca | 4 | 2.318 | 20.420 | 42.719 | 79.574 | 129 | 3.71 | 0.95 |
| Ge | 4 | 1.772 | 30.210 | 49.044 | 83.110 | 659 | 5.39 | 1.46 |
| Ge | 2 | 1.784 | 30.061 | 49.063 | 83.120 | 660 | 5.40 | 1.46 |

## Limits

As a test, six supercells were drawn from the harmonic phonons' own distribution of displacements, with zero-point motion. This is the rms force that the harmonic constants miss in them, as a share of the whole, at the first of 100, 300 and 600 K where it passes 40%. The test's supercell is smaller than the phonons', and has harmonic constants of its own. A large share need not shift an element's mean frequency much.

| T (K) | All atoms of S17 | F | K | Ca | Ge |
| --- | --- | --- | --- | --- | --- |
| 300 | 31% | 33% | 50% | 36% | 25% |
| 600 | 45% | 48% | 79% | 47% | 29% |

The motion is harmonic, so the peaks are symmetric. These values have no error bar of their own. In S17 45% of the rms force at 600 K isn't harmonic, so its values at that temperature and above are rough. For K in S17 50% of the rms force isn't harmonic at 300 K, so that element's motion is rough from there. No separate long-range electric term is added to the phonons, so the splitting of longitudinal from transverse optical modes is missing at Γ and rough near it.
